# Raman spectra of a single crystal: Sr2SnB12O21, polymorph F1

The nominal charges in Sr2SnB12O21 are Sr +2, Sn +2, B +3 and O -2.

The state of this polymorph that was run is F1-1.

The modes are from r²SCAN+rVV10, and the response to a field from r²SCAN, in our DFT code.

A single crystal shows a mode's Raman tensor entry by entry. With the laser polarised along i and the analyser along j, a line's area goes as the square of the entry ij, summed over a degenerate mode's partners, times (ν₀ − ν)⁴ (n + 1)/ν, as in a powder. The tensors are those calculated for the Raman spectrum, in the Cartesian axes of the relaxed cell, and are printed in its log.

The largest area is that of the mode at 26 cm⁻¹ (A) in the geometry xx, where the squared entry is 0.0816 Å⁴/amu. With that as 100, at 532 nm and 300 K, the areas are:

| cm⁻¹ | Symmetry | xx | yy | zz | yz | xz | xy |
| --- | --- | --- | --- | --- | --- | --- | --- |
| 26.4 | A | 100.0 | 2.2 | 14.5 | 6.6 | 1.6 | 0.9 |
| 97.5 | A | 0.0 | 0.7 | 3.7 | 0.2 | 0.6 | 1.3 |
| 101.3 | A | 0.8 | 0.2 | 0.5 | 0.1 | 0.1 | 0.0 |
| 112.2 | A | 13.1 | 12.8 | 8.3 | 0.0 | 0.3 | 0.5 |
| 117.7 | A | 0.5 | 0.4 | 1.7 | 0.3 | 0.4 | 0.9 |
| 127.4 | A | 0.3 | 0.1 | 0.1 | 0.0 | 0.1 | 0.0 |
| 131.8 | A | 0.2 | 0.7 | 0.4 | 0.0 | 0.0 | 0.1 |
| 149.4 | A | 5.1 | 3.7 | 3.9 | 0.0 | 0.1 | 0.3 |
| 160.6 | A | 0.2 | 0.4 | 0.9 | 0.1 | 0.2 | 0.4 |
| 176.9 | A | 1.3 | 0.1 | 0.0 | 0.1 | 0.0 | 0.1 |
| 180.9 | A | 0.0 | 0.0 | 0.1 | 0.0 | 0.0 | 0.0 |
| 219.3 | A | 1.2 | 0.2 | 0.7 | 0.1 | 0.0 | 0.0 |
| 221.3 | A | 0.1 | 0.1 | 0.3 | 0.1 | 0.1 | 0.0 |
| 251.0 | A | 1.8 | 0.9 | 0.1 | 0.0 | 0.0 | 0.0 |
| 255.4 | A | 0.0 | 0.0 | 0.0 | 0.0 | 0.0 | 0.0 |
| 262.5 | A | 0.0 | 1.8 | 0.2 | 0.5 | 0.1 | 0.3 |
| 268.9 | A | 0.4 | 1.5 | 0.1 | 0.3 | 0.3 | 1.1 |
| 295.7 | A | 0.8 | 0.9 | 0.1 | 0.0 | 0.0 | 0.3 |
| 300.9 | A | 0.0 | 0.0 | 0.6 | 0.0 | 0.1 | 0.0 |
| 301.1 | A | 0.1 | 0.0 | 0.8 | 0.0 | 0.0 | 0.2 |
| 307.1 | A | 0.4 | 0.1 | 0.0 | 0.0 | 0.0 | 0.0 |
| 318.3 | A | 0.3 | 0.2 | 0.5 | 0.2 | 0.0 | 0.0 |
| 348.9 | A | 0.1 | 0.0 | 0.3 | 0.1 | 0.0 | 0.1 |
| 351.7 | A | 0.0 | 0.0 | 0.2 | 0.1 | 0.0 | 0.0 |
| 356.4 | A | 0.1 | 0.1 | 0.4 | 0.1 | 0.2 | 0.1 |
| 377.3 | A | 0.0 | 0.0 | 0.1 | 0.0 | 0.0 | 0.1 |
| 382.0 | A | 0.2 | 0.1 | 0.1 | 0.0 | 0.1 | 0.0 |
| 405.6 | A | 0.0 | 0.0 | 0.0 | 0.0 | 0.0 | 0.0 |
| 406.4 | A | 1.3 | 2.0 | 1.1 | 0.0 | 0.0 | 0.1 |
| 412.8 | A | 0.0 | 0.0 | 0.0 | 0.0 | 0.0 | 0.0 |
| 432.5 | A | 0.1 | 0.0 | 0.0 | 0.0 | 0.0 | 0.0 |
| 437.5 | A | 0.2 | 0.0 | 0.7 | 0.0 | 0.0 | 0.0 |
| 449.8 | A | 0.1 | 0.1 | 0.5 | 0.0 | 0.0 | 0.1 |
| 471.3 | A | 0.4 | 0.3 | 0.5 | 0.0 | 0.0 | 0.0 |
| 474.5 | A | 0.3 | 0.2 | 0.3 | 0.0 | 0.1 | 0.0 |
| 479.5 | A | 0.7 | 0.1 | 1.7 | 0.1 | 0.2 | 0.3 |
| 496.9 | A | 0.1 | 0.0 | 0.1 | 0.0 | 0.0 | 0.0 |
| 501.6 | A | 0.0 | 0.0 | 0.0 | 0.0 | 0.0 | 0.0 |
| 509.8 | A | 0.0 | 0.0 | 0.1 | 0.0 | 0.0 | 0.0 |
| 519.8 | A | 0.8 | 0.4 | 0.3 | 0.0 | 0.0 | 0.1 |
| 522.7 | A | 0.2 | 0.1 | 0.1 | 0.0 | 0.0 | 0.0 |
| 547.0 | A | 0.5 | 0.2 | 0.9 | 0.0 | 0.2 | 0.0 |
| 573.1 | A | 0.2 | 0.0 | 0.2 | 0.0 | 0.0 | 0.0 |
| 580.2 | A | 0.0 | 0.1 | 0.0 | 0.0 | 0.0 | 0.0 |
| 594.3 | A | 0.0 | 0.0 | 0.0 | 0.0 | 0.0 | 0.0 |
| 596.3 | A | 0.0 | 0.0 | 0.0 | 0.0 | 0.0 | 0.1 |
| 609.5 | A | 0.0 | 0.1 | 0.0 | 0.0 | 0.0 | 0.0 |
| 614.0 | A | 0.0 | 0.1 | 0.0 | 0.0 | 0.0 | 0.0 |
| 620.8 | A | 0.1 | 0.0 | 0.1 | 0.0 | 0.0 | 0.0 |
| 623.8 | A | 0.0 | 0.3 | 0.1 | 0.2 | 0.0 | 0.0 |
| 626.2 | A | 0.1 | 0.3 | 0.5 | 0.0 | 0.2 | 0.0 |
| 632.0 | A | 0.0 | 0.4 | 0.0 | 0.0 | 0.0 | 0.0 |
| 638.7 | A | 0.2 | 1.2 | 0.2 | 0.1 | 0.1 | 0.0 |
| 648.6 | A | 0.0 | 0.0 | 0.1 | 0.0 | 0.0 | 0.1 |
| 650.2 | A | 0.0 | 0.1 | 0.0 | 0.0 | 0.0 | 0.0 |
| 655.5 | A | 0.0 | 0.1 | 0.0 | 0.1 | 0.0 | 0.0 |
| 659.3 | A | 0.1 | 0.3 | 0.2 | 0.0 | 0.0 | 0.1 |
| 684.0 | A | 0.1 | 0.1 | 0.0 | 0.2 | 0.0 | 0.0 |
| 687.0 | A | 0.2 | 0.3 | 0.0 | 0.0 | 0.0 | 0.0 |
| 699.6 | A | 0.0 | 0.0 | 0.1 | 0.0 | 0.0 | 0.0 |
| 701.4 | A | 0.0 | 0.0 | 0.3 | 0.0 | 0.0 | 0.0 |
| 720.9 | A | 0.0 | 0.0 | 0.3 | 0.0 | 0.0 | 0.0 |
| 745.0 | A | 0.0 | 0.0 | 0.0 | 0.1 | 0.2 | 0.0 |
| 761.3 | A | 0.1 | 0.0 | 0.1 | 0.0 | 0.0 | 0.0 |
| 768.2 | A | 0.0 | 0.0 | 0.0 | 0.0 | 0.0 | 0.0 |
| 783.7 | A | 0.3 | 0.0 | 0.1 | 0.0 | 0.0 | 0.0 |
| 791.5 | A | 0.1 | 0.0 | 0.1 | 0.0 | 0.0 | 0.0 |
| 797.1 | A | 0.3 | 0.0 | 0.1 | 0.0 | 0.0 | 0.0 |
| 803.6 | A | 0.0 | 0.1 | 0.0 | 0.0 | 0.0 | 0.0 |
| 818.2 | A | 0.1 | 0.0 | 0.0 | 0.1 | 0.0 | 0.0 |
| 826.5 | A | 0.2 | 0.0 | 0.0 | 0.1 | 0.0 | 0.0 |
| 834.0 | A | 0.1 | 0.0 | 0.2 | 0.0 | 0.0 | 0.0 |
| 848.3 | A | 0.1 | 0.0 | 0.0 | 0.0 | 0.0 | 0.0 |
| 872.3 | A | 0.0 | 0.0 | 0.1 | 0.1 | 0.0 | 0.0 |
| 874.6 | A | 0.5 | 0.0 | 0.2 | 0.0 | 0.0 | 0.0 |
| 881.8 | A | 0.1 | 0.0 | 0.3 | 0.0 | 0.0 | 0.0 |
| 886.1 | A | 0.1 | 0.0 | 0.0 | 0.0 | 0.0 | 0.0 |
| 895.2 | A | 0.0 | 0.0 | 0.0 | 0.0 | 0.0 | 0.0 |
| 920.3 | A | 0.1 | 0.2 | 0.2 | 0.0 | 0.0 | 0.0 |
| 929.2 | A | 0.0 | 0.0 | 0.0 | 0.0 | 0.0 | 0.0 |
| 945.9 | A | 0.0 | 0.0 | 0.1 | 0.0 | 0.0 | 0.1 |
| 970.4 | A | 0.1 | 0.3 | 0.1 | 0.1 | 0.0 | 0.0 |
| 985.2 | A | 0.2 | 0.0 | 0.1 | 0.0 | 0.0 | 0.2 |
| 1002.4 | A | 0.0 | 0.1 | 0.0 | 0.0 | 0.0 | 0.0 |
| 1014.2 | A | 0.0 | 0.5 | 0.0 | 0.0 | 0.2 | 0.0 |
| 1020.1 | A | 0.0 | 0.0 | 0.2 | 0.0 | 0.0 | 0.0 |
| 1036.7 | A | 0.1 | 0.1 | 0.3 | 0.1 | 0.0 | 0.0 |
| 1042.5 | A | 0.0 | 0.0 | 0.1 | 0.0 | 0.0 | 0.0 |
| 1053.5 | A | 0.1 | 0.4 | 0.1 | 0.0 | 0.0 | 0.0 |
| 1069.5 | A | 0.0 | 0.3 | 0.0 | 0.0 | 0.0 | 0.0 |
| 1074.8 | A | 0.0 | 0.0 | 0.3 | 0.0 | 0.0 | 0.0 |
| 1088.3 | A | 0.0 | 0.6 | 0.0 | 0.0 | 0.0 | 0.1 |
| 1096.8 | A | 0.7 | 0.1 | 0.0 | 0.0 | 0.1 | 0.0 |
| 1107.4 | A | 0.8 | 0.2 | 0.1 | 0.0 | 0.0 | 0.0 |
| 1112.4 | A | 0.0 | 0.0 | 0.1 | 0.0 | 0.3 | 0.0 |
| 1128.7 | A | 0.1 | 0.1 | 0.0 | 0.0 | 0.0 | 0.0 |
| 1133.4 | A | 0.0 | 0.1 | 0.0 | 0.0 | 0.0 | 0.0 |
| 1157.2 | A | 0.1 | 0.0 | 0.1 | 0.2 | 0.1 | 0.1 |
| 1172.4 | A | 0.7 | 0.0 | 0.2 | 0.0 | 0.1 | 0.0 |
| 1185.3 | A | 0.1 | 0.0 | 0.0 | 0.0 | 0.0 | 0.0 |
| 1186.6 | A | 0.1 | 0.0 | 0.1 | 0.0 | 0.0 | 0.1 |
| 1206.9 | A | 0.1 | 0.1 | 1.1 | 0.0 | 0.0 | 0.0 |
| 1220.1 | A | 0.1 | 0.1 | 0.3 | 0.1 | 0.0 | 0.0 |
| 1225.2 | A | 0.0 | 0.0 | 0.1 | 0.0 | 0.0 | 0.0 |
| 1254.0 | A | 0.0 | 0.3 | 0.0 | 0.1 | 0.0 | 0.1 |

The polar modes' values are for transverse waves, and a geometry that makes a longitudinal or an oblique wave would shift them.

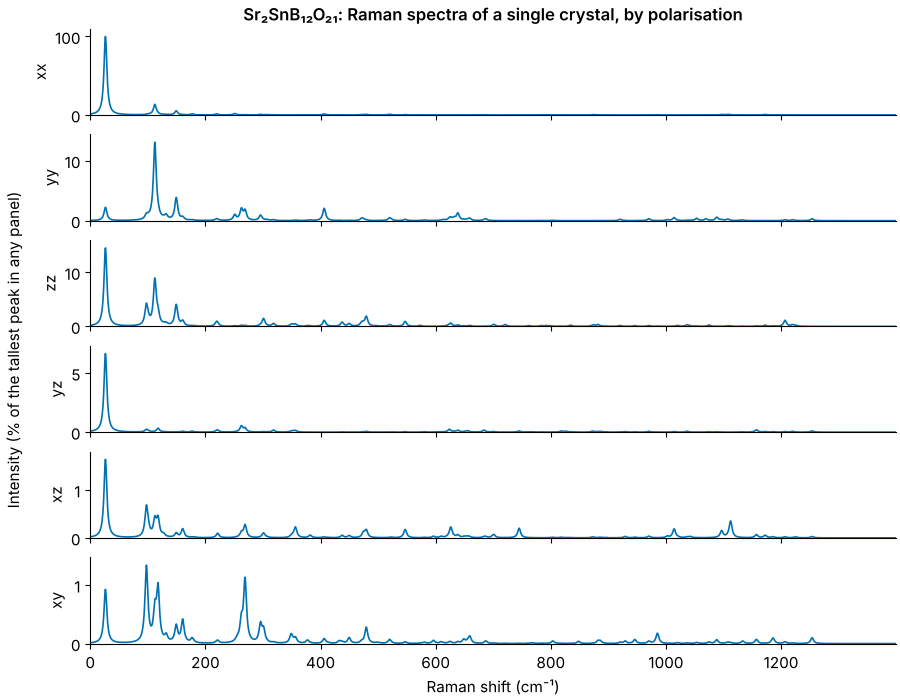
The Raman spectra of a single crystal of polymorph F1 of Sr2SnB12O21 at 532 nm and 300 K, with resonance left out. Each panel's two letters are the Cartesian axes along which the incoming and the scattered light are polarised, and each has its own scale. Lines are drawn 6 cm⁻¹ wide.
